# Inelastic neutron scattering: TaVAu2O6, polymorph F3

The nominal charges in TaVAu2O6 are Ta +5, V +5, Au +1 and O -2.

The phonons here are calculated in the learned interatomic potential that was used for the structure search.

A neutron that creates a phonon loses that phonon's energy, so the scattering at each momentum transfer Q maps the spectrum. For one mode of angular frequency ω and eigenvector e, the strength is |Σ b·exp(−Q·U·Q/2)·(Q·e)/√m|²·(n + 1)·ħ/(2ω). Σ runs over the primitive cell's N atoms, b is the natural element's coherent scattering length in pymatgen's table, U the atom's mean square displacement, m its mass and n the mode's occupation. The dynamical matrix is taken at Q with the atoms' positions in its phases, so e already holds the phase factor through which the atoms interfere. S(Q, E) is the sum of the strengths in an energy bin, averaged over the directions of Q, and divided by N and by the bin's width. Modes under 0.1 THz are left out.

Polymorph F3's values are those of ordering F3-1 (C2, 40 atoms) alone. It stands for 100% of the weight at 300 K, which is its own and that of any other orderings that weren't calculated and are assigned to it. It is periodic, so disorder among the sites isn't included.

## Polymorph F3

The phonons are the learned potential's, from a supercell of 2880 atoms. In each of 40 shells of Q, 0.25 1/Å thick, 100 vectors were drawn at random. The table gives S(Q, E) in thousandths of fm² per meV and atom, averaged over ranges of Q in 1/Å. Empty rows are skipped. Below the optical modes the scattering comes from few of the vectors, and is the least sure. Warming fills the low modes, but its thermal factor also weakens every one-phonon line, so the warm spectrum can lie under the cold one at high energies.

| Energy (meV) | 20 K, Q 0 to 2 | 20 K, Q 2 to 4 | 20 K, Q 4 to 6 | 20 K, Q 6 to 8 | 20 K, Q 8 to 10 | 300 K, Q 2 to 10 |
| --- | --- | --- | --- | --- | --- | --- |
| 0.0 to 2.6 | 0.2 | 5.6 | 11.2 | 28.1 | 23.8 | 125.3 |
| 2.6 to 5.2 | 0.4 | 7.4 | 18.3 | 54.3 | 63.6 | 164.1 |
| 5.2 to 7.9 | 1.3 | 21.0 | 55.8 | 112.7 | 169.7 | 279.2 |
| 7.9 to 10.5 | 2.1 | 24.4 | 66.2 | 126.2 | 177.9 | 245.3 |
| 10.5 to 13.1 | 2.1 | 18.9 | 46.3 | 93.5 | 131.1 | 147.4 |
| 13.1 to 15.7 | 1.7 | 10.8 | 26.1 | 52.5 | 81.2 | 72.1 |
| 15.7 to 18.4 | 0.6 | 7.7 | 19.6 | 36.8 | 53.3 | 45.3 |
| 18.4 to 21.0 | 0.7 | 14.9 | 39.0 | 69.7 | 96.8 | 74.6 |
| 21.0 to 23.6 | 0.9 | 14.0 | 35.6 | 70.5 | 94.2 | 67.3 |
| 23.6 to 26.2 | 1.4 | 16.7 | 42.4 | 75.8 | 109.9 | 71.5 |
| 26.2 to 28.9 | 1.4 | 17.2 | 45.1 | 78.9 | 113.1 | 71.0 |
| 28.9 to 31.5 | 1.2 | 13.0 | 35.8 | 62.0 | 91.9 | 54.0 |
| 31.5 to 34.1 | 1.6 | 13.4 | 35.1 | 66.6 | 96.6 | 53.2 |
| 34.1 to 36.7 | 2.0 | 13.9 | 34.4 | 63.2 | 95.2 | 50.0 |
| 36.7 to 39.4 | 1.5 | 9.1 | 21.9 | 40.3 | 57.6 | 30.2 |
| 39.4 to 42.0 | 1.8 | 8.9 | 24.0 | 41.9 | 64.2 | 31.6 |
| 42.0 to 44.6 | 1.9 | 9.4 | 23.7 | 40.7 | 60.1 | 30.1 |
| 44.6 to 47.2 | 1.6 | 9.9 | 24.0 | 40.0 | 62.3 | 30.1 |
| 47.2 to 49.9 | 1.5 | 8.2 | 21.4 | 36.8 | 55.1 | 25.4 |
| 49.9 to 52.5 | 0.2 | 1.1 | 2.8 | 4.8 | 7.5 | 3.3 |
| 52.5 to 55.1 | 0.2 | 1.2 | 3.7 | 5.2 | 8.6 | 4.2 |
| 55.1 to 57.7 | 1.1 | 5.1 | 15.1 | 24.9 | 36.8 | 17.6 |
| 57.7 to 60.4 | 0.3 | 1.8 | 4.1 | 8.2 | 12.3 | 5.6 |
| 60.4 to 63.0 | 0.4 | 2.2 | 5.9 | 10.2 | 15.6 | 7.1 |
| 63.0 to 65.6 | 1.7 | 8.6 | 22.0 | 39.0 | 59.4 | 27.0 |
| 65.6 to 68.2 | 0.8 | 3.7 | 8.9 | 16.5 | 24.9 | 11.5 |
| 68.2 to 70.9 | 0.0 | 0.0 | 0.0 | 0.1 | 0.1 | 0.0 |
| 73.5 to 76.1 | 0.0 | 0.1 | 0.1 | 0.4 | 0.4 | 0.2 |
| 76.1 to 78.7 | 0.1 | 0.7 | 1.7 | 3.0 | 4.8 | 2.1 |
| 78.7 to 81.4 | 0.1 | 1.2 | 3.3 | 6.2 | 9.7 | 4.2 |
| 81.4 to 84.0 | 0.4 | 3.7 | 10.3 | 19.3 | 28.8 | 12.7 |
| 84.0 to 86.6 | 0.2 | 1.3 | 4.2 | 7.3 | 10.6 | 4.8 |
| 86.6 to 89.2 | 0.4 | 2.4 | 5.8 | 10.5 | 17.1 | 7.3 |
| 89.2 to 91.9 | 0.1 | 0.4 | 0.8 | 1.4 | 2.3 | 1.0 |
| 91.9 to 94.5 | 0.2 | 1.2 | 2.4 | 4.9 | 7.3 | 3.2 |
| 94.5 to 97.1 | 0.1 | 0.9 | 2.3 | 4.5 | 5.8 | 2.7 |
| 97.1 to 99.7 | 0.2 | 2.2 | 5.5 | 9.0 | 15.0 | 6.3 |
| 99.7 to 102.4 | 0.0 | 0.5 | 1.1 | 2.3 | 2.9 | 1.3 |
| 102.4 to 105.0 | 0.4 | 2.6 | 6.9 | 12.4 | 18.1 | 7.8 |
| 105.0 to 107.6 | 0.5 | 2.6 | 7.0 | 11.9 | 19.1 | 7.8 |
| 107.6 to 110.2 | 0.4 | 2.0 | 5.1 | 9.2 | 14.3 | 5.8 |
| 110.2 to 112.8 | 0.0 | 0.3 | 0.6 | 1.2 | 1.6 | 0.7 |
| 112.8 to 115.5 | 0.0 | 0.0 | 0.0 | 0.3 | 0.2 | 0.1 |
| 115.5 to 118.1 | 0.1 | 0.6 | 1.3 | 1.9 | 3.7 | 1.5 |
| 118.1 to 120.7 | 0.4 | 1.5 | 4.1 | 7.3 | 10.7 | 4.6 |
| 120.7 to 123.3 | 0.4 | 1.6 | 3.9 | 6.6 | 10.7 | 4.5 |
| 123.3 to 126.0 | 0.1 | 0.2 | 0.4 | 0.9 | 1.4 | 0.6 |
| 126.0 to 128.6 | 0.0 | 0.0 | 0.0 | 0.1 | 0.1 | 0.0 |

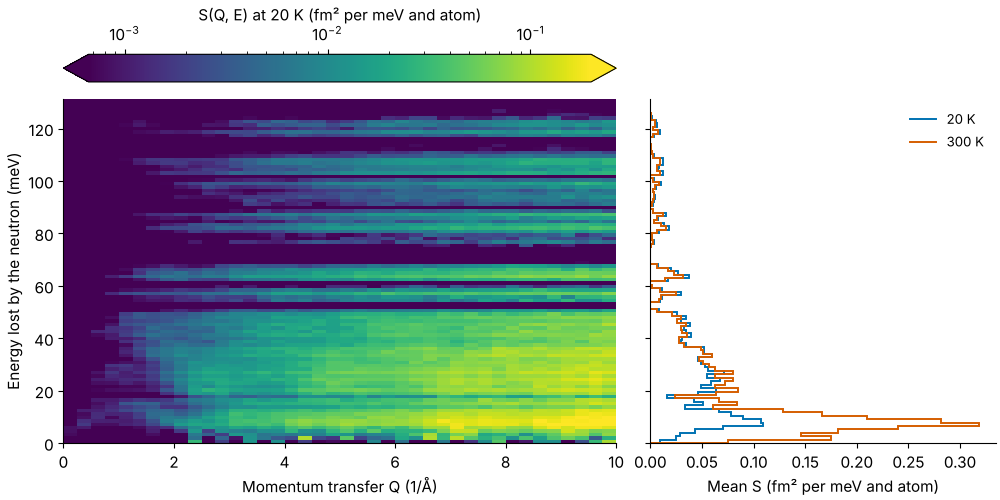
The coherent one-phonon scattering by a powder of F3 at 20 K (left, on a logarithmic scale), and its mean over Q from 2 to 10 1/Å at two temperatures (right). The speckle comes from sampling 100 vectors in each shell of Q.

These are the peaks of the mean spectrum at 20 K. A peak is a bin, 1.31 meV wide, that stands over three combined standard errors above the dip between it and any higher one. The search starts after the first bin that lies wholly above 0.1 THz, and at most the ten highest are listed.

| Energy (meV) | THz | S (fm² per meV and atom) | Standard error of S over ten batches of directions |
| --- | --- | --- | --- |
| 7.2 | 1.75 | 0.1089 | ±0.0018 |
| 15.1 | 3.65 | 0.0514 | ±0.0010 |
| 20.3 | 4.92 | 0.0639 | ±0.0012 |
| 24.3 | 5.87 | 0.0679 | ±0.0010 |
| 26.9 | 6.50 | 0.0709 | ±0.0012 |
| 33.5 | 8.09 | 0.0595 | ±0.0007 |
| 41.3 | 9.99 | 0.0390 | ±0.0010 |
| 45.3 | 10.95 | 0.0385 | ±0.0010 |
| 47.9 | 11.58 | 0.0349 | ±0.0010 |
| 63.6 | 15.39 | 0.0377 | ±0.0009 |

## Limits

The bars cover the sampling alone. Incoherent scattering, absorption, scattering by several phonons and the modes' widths are left out, as is which Q and E an instrument can reach. No separate long-range electric term is added to the phonons, so the splitting of longitudinal from transverse optical modes is missing at Γ and rough near it.
